# The melt: density, structure, diffusion, conductivity and viscosity: K16CaPb11Br32O4, polymorph F1

The nominal charges in K16CaPb11Br32O4 are K +1, Ca +2, Pb +2, Br -1 and O -2.

Classical molecular dynamics of the melt in a learned interatomic potential, with diffusion from mean squared displacements and viscosity from the Green–Kubo relation. A melt has no memory of a polymorph, so this holds for the composition. The box holds 256 atoms for 82 ps, so the melt cannot part into two liquids or lose a gas as a real one might, and diffusion in so small a box is somewhat too slow. The nuclei are classical, and the potential has no explicit electrons.

A box of 256 atoms was melted at 1400 K and drawn out into a cube. Copies were run at 1.05, 1.2 and 1.35 times 900 K, from which a slab of polymorph F1 showed signs of melting beside its melt in the runs on the crystal. The melting point may lie well below that. Each settled for 12 ps and was measured for 20 ps at zero pressure, and then ran for 50 ps at its mean volume with a weak thermostat. The time step was 2 fs.

A run is left out if it swelled to over 2.5 times the volume of the crystal at rest, as when something boils off, or if its volume drifted steadily by over 6% from the first three tenths of the measured stretch to the last three. So is any run hotter than one that swelled.

| T (K) | Volume over the crystal's | Drift (%) | Kept |
| --- | --- | --- | --- |
| 940 | 1.25 ± 0.02 | -0.1 | yes |
| 1080 | 1.31 ± 0.01 | 1.0 | yes |
| 1220 | 1.40 ± 0.03 | 4.7 | yes |

At 1220 K the volume still changed by over 3%, so the values there are rough.

## Density and heat capacity

The enthalpy is measured from the crystal at rest, whose volume is 31.86 Å³ per atom. Errors are from five blocks, and are doubled, since a melt's blocks are correlated. The density is 1.66054 × 86.965/V, where 86.965 is the mean atomic mass.

| T set (K) | T found (K) | Enthalpy (meV/atom) | V (Å³/atom) | Density (g/cm³) |
| --- | --- | --- | --- | --- |
| 940 | 950 | 336.6 ± 6.8 | 39.70 ± 0.60 | 3.638 ± 0.055 |
| 1080 | 1081 | 391.9 ± 7.7 | 41.69 ± 0.42 | 3.464 ± 0.035 |
| 1220 | 1227 | 447.4 ± 8.4 | 44.50 ± 0.88 | 3.245 ± 0.064 |

A melt that is still settling, or boiling, shows a drift. These are successive tenths of each measured stretch, as the enthalpy and V.

| Tenth | 940 K | 1080 K | 1220 K |
| --- | --- | --- | --- |
| 1 | 326.6, 39.19 | 388.6, 40.91 | 444.6, 43.55 |
| 2 | 326.8, 38.93 | 387.6, 41.78 | 437.7, 43.32 |
| 3 | 328.1, 39.91 | 404.5, 41.81 | 439.0, 44.03 |
| 4 | 340.4, 40.07 | 395.5, 42.39 | 450.0, 43.81 |
| 5 | 342.1, 40.44 | 370.9, 40.80 | 443.6, 43.77 |
| 6 | 351.3, 40.44 | 388.3, 41.79 | 438.5, 44.61 |
| 7 | 348.8, 40.10 | 387.1, 41.63 | 457.2, 44.89 |
| 8 | 333.6, 40.05 | 396.5, 41.21 | 470.2, 45.23 |
| 9 | 337.5, 39.07 | 399.0, 41.65 | 453.0, 45.58 |
| 10 | 330.6, 38.76 | 401.1, 42.91 | 440.2, 46.23 |

A straight line's slope is Σ (T − T̄) y / Σ (T − T̄)², with the temperatures found, and its error is from the points' errors or their scatter, whichever is larger. With y = ln V the expansion is 15.87/38402 = 413 ± 90 × 10⁻⁶/K, and with y the enthalpy the heat capacity is 15350/38402 = 0.3997 meV/K per atom, or 4.64 ± 0.46 k.

## Structure

g(r) is the density of one element's atoms at a distance r from another's, over their mean density. It was gathered in steps of 0.05 Å, and is printed in steps of 0.1 Å from the first that isn't empty.

At 940 K:

| r (Å) | O–O | O–K | O–Ca | O–Br | O–Pb | K–K | K–Ca | K–Br | K–Pb | Ca–Ca | Ca–Br | Ca–Pb | Br–Br | Br–Pb | Pb–Pb |
| --- | --- | --- | --- | --- | --- | --- | --- | --- | --- | --- | --- | --- | --- | --- | --- |
| 1.95 | 0 | 0 | 0.53 | 0 | 1.56 | 0 | 0 | 0 | 0 | 0 | 0 | 0 | 0 | 0 | 0 |
| 2.05 | 0 | 0 | 10.21 | 0 | 12.10 | 0 | 0 | 0 | 0 | 0 | 0 | 0 | 0 | 0 | 0 |
| 2.15 | 0 | 0 | 22.22 | 0 | 30.31 | 0 | 0 | 0 | 0 | 0 | 0 | 0 | 0 | 0 | 0 |
| 2.25 | 0 | 0.02 | 31.48 | 0 | 29.17 | 0 | 0 | 0 | 0 | 0 | 0 | 0 | 0 | 0 | 0 |
| 2.35 | 0.37 | 0.06 | 21.06 | 0 | 16.26 | 0 | 0 | 0 | 0 | 0 | 0 | 0 | 0 | 0 | 0 |
| 2.45 | 0.67 | 0.21 | 16.76 | 0 | 7.69 | 0 | 0 | 0 | 0 | 0 | 0.04 | 0 | 0 | 0.03 | 0 |
| 2.55 | 2.01 | 0.28 | 4.68 | 0 | 3.45 | 0 | 0 | 0 | 0 | 0 | 0.52 | 0 | 0 | 0.33 | 0 |
| 2.65 | 4.89 | 0.42 | 4.78 | 0 | 1.75 | 0 | 0 | 0.05 | 0 | 0 | 2.34 | 0 | 0 | 1.31 | 0 |
| 2.75 | 7.72 | 0.52 | 1.73 | 0.01 | 0.93 | 0 | 0 | 0.32 | 0 | 0 | 4.93 | 0 | 0 | 2.61 | 0 |
| 2.85 | 11.26 | 0.43 | 1.25 | 0.06 | 0.49 | 0 | 0 | 1.05 | 0 | 0 | 6.21 | 0 | 0 | 3.49 | 0 |
| 2.95 | 10.10 | 0.38 | 0.81 | 0.24 | 0.34 | 0 | 0 | 2.21 | 0 | 0 | 5.94 | 0 | 0 | 3.65 | 0 |
| 3.05 | 9.64 | 0.41 | 0.43 | 0.57 | 0.31 | 0.02 | 0 | 3.17 | 0.01 | 0 | 3.82 | 0.16 | 0.01 | 3.28 | 0.04 |
| 3.15 | 5.00 | 0.37 | 0.71 | 1.15 | 0.16 | 0.04 | 0 | 3.64 | 0.02 | 0 | 2.89 | 0.33 | 0.04 | 2.65 | 0.21 |
| 3.25 | 2.92 | 0.38 | 0.10 | 1.70 | 0.12 | 0.09 | 0 | 3.68 | 0.04 | 0 | 1.65 | 0.79 | 0.12 | 2.29 | 0.50 |
| 3.35 | 1.67 | 0.24 | 0.37 | 2.23 | 0.21 | 0.10 | 0 | 3.27 | 0.09 | 0 | 1.23 | 1.50 | 0.29 | 1.92 | 1.28 |
| 3.45 | 1.45 | 0.29 | 0.17 | 2.69 | 0.17 | 0.19 | 0.08 | 2.81 | 0.15 | 0 | 0.92 | 2.65 | 0.45 | 1.58 | 1.76 |
| 3.55 | 0.64 | 0.24 | 0.24 | 2.74 | 0.16 | 0.32 | 0.22 | 2.19 | 0.27 | 0 | 0.56 | 4.11 | 0.74 | 1.33 | 2.60 |
| 3.65 | 0.53 | 0.23 | 0.46 | 2.80 | 0.21 | 0.42 | 0.21 | 1.80 | 0.36 | 0 | 0.54 | 4.83 | 1.00 | 1.13 | 3.12 |
| 3.75 | 0.36 | 0.24 | 0.58 | 2.55 | 0.18 | 0.58 | 0.38 | 1.43 | 0.53 | 0 | 0.39 | 4.96 | 1.29 | 0.92 | 3.45 |
| 3.85 | 0.24 | 0.21 | 0.76 | 2.15 | 0.30 | 0.70 | 0.60 | 1.17 | 0.66 | 0 | 0.40 | 4.22 | 1.48 | 0.82 | 3.53 |
| 3.95 | 0.36 | 0.19 | 0.52 | 1.79 | 0.29 | 0.87 | 0.66 | 0.98 | 0.78 | 0 | 0.31 | 3.27 | 1.64 | 0.70 | 3.12 |
| 4.05 | 0.25 | 0.27 | 0.49 | 1.45 | 0.43 | 0.97 | 0.86 | 0.82 | 0.95 | 0 | 0.41 | 3.20 | 1.67 | 0.66 | 2.52 |
| 4.15 | 0.21 | 0.24 | 0.82 | 1.24 | 0.60 | 1.26 | 1.17 | 0.75 | 1.08 | 0 | 0.29 | 2.27 | 1.67 | 0.58 | 1.92 |
| 4.25 | 0.14 | 0.35 | 0.90 | 1.09 | 0.58 | 1.36 | 1.47 | 0.69 | 1.27 | 0 | 0.28 | 1.47 | 1.68 | 0.56 | 1.42 |
| 4.35 | 0.24 | 0.29 | 0.64 | 0.91 | 0.64 | 1.46 | 1.23 | 0.60 | 1.25 | 0.42 | 0.33 | 1.34 | 1.61 | 0.56 | 1.09 |
| 4.45 | 0.20 | 0.41 | 0.81 | 0.78 | 0.79 | 1.65 | 1.56 | 0.60 | 1.34 | 0 | 0.27 | 1.06 | 1.53 | 0.55 | 1.00 |
| 4.55 | 0.37 | 0.44 | 1.02 | 0.73 | 0.95 | 1.67 | 1.57 | 0.54 | 1.38 | 1.17 | 0.36 | 1.31 | 1.44 | 0.54 | 0.89 |
| 4.65 | 0.23 | 0.52 | 1.17 | 0.75 | 1.12 | 1.71 | 1.43 | 0.52 | 1.40 | 0 | 0.37 | 1.16 | 1.38 | 0.56 | 0.76 |
| 4.75 | 0.22 | 0.53 | 1.26 | 0.70 | 1.24 | 1.69 | 1.65 | 0.52 | 1.39 | 0.36 | 0.43 | 0.96 | 1.28 | 0.62 | 0.78 |
| 4.85 | 0.37 | 0.58 | 1.63 | 0.73 | 1.21 | 1.76 | 1.55 | 0.53 | 1.40 | 0.34 | 0.52 | 0.75 | 1.19 | 0.61 | 0.76 |
| 4.95 | 0.29 | 0.70 | 0.99 | 0.71 | 1.29 | 1.66 | 1.42 | 0.51 | 1.40 | 0 | 0.50 | 0.77 | 1.12 | 0.66 | 0.87 |
| 5.05 | 0.36 | 0.80 | 1.31 | 0.76 | 1.10 | 1.60 | 1.30 | 0.50 | 1.37 | 0 | 0.76 | 0.68 | 1.13 | 0.65 | 0.90 |
| 5.15 | 0.15 | 0.86 | 0.95 | 0.82 | 1.01 | 1.49 | 1.58 | 0.53 | 1.26 | 0.30 | 0.68 | 0.75 | 1.04 | 0.69 | 0.85 |
| 5.25 | 0.40 | 0.92 | 0.81 | 0.94 | 0.93 | 1.47 | 1.28 | 0.55 | 1.20 | 0 | 0.69 | 0.71 | 0.98 | 0.80 | 0.80 |
| 5.35 | 0.37 | 1.09 | 0.57 | 0.96 | 0.79 | 1.39 | 1.46 | 0.57 | 1.18 | 0.28 | 0.84 | 0.60 | 0.94 | 0.83 | 0.77 |
| 5.45 | 0.44 | 1.16 | 0.88 | 1.03 | 0.71 | 1.30 | 1.29 | 0.59 | 1.18 | 0 | 0.95 | 0.59 | 0.93 | 0.92 | 0.84 |
| 5.55 | 0.26 | 1.26 | 0.66 | 1.00 | 0.79 | 1.22 | 1.15 | 0.65 | 1.15 | 0.53 | 0.96 | 0.72 | 0.90 | 0.95 | 0.82 |
| 5.65 | 0.49 | 1.36 | 0.66 | 1.03 | 0.81 | 1.16 | 1.08 | 0.72 | 1.08 | 0 | 0.98 | 0.62 | 0.95 | 0.98 | 0.79 |
| 5.75 | 0.49 | 1.42 | 0.70 | 0.96 | 0.81 | 1.20 | 0.97 | 0.74 | 1.11 | 0 | 1.08 | 0.76 | 1.01 | 0.98 | 0.80 |
| 5.85 | 0.28 | 1.42 | 0.88 | 0.93 | 0.76 | 1.12 | 1.11 | 0.80 | 1.08 | 0 | 1.14 | 0.67 | 1.02 | 0.97 | 0.74 |
| 5.95 | 0.40 | 1.43 | 1.20 | 0.88 | 0.90 | 1.18 | 1.08 | 0.85 | 1.03 | 1.38 | 1.15 | 0.77 | 1.06 | 1.00 | 0.79 |

At 1080 K:

| r (Å) | O–O | O–K | O–Ca | O–Br | O–Pb | K–K | K–Ca | K–Br | K–Pb | Ca–Ca | Ca–Br | Ca–Pb | Br–Br | Br–Pb | Pb–Pb |
| --- | --- | --- | --- | --- | --- | --- | --- | --- | --- | --- | --- | --- | --- | --- | --- |
| 1.85 | 0 | 0 | 0 | 0 | 0.17 | 0 | 0 | 0 | 0 | 0 | 0 | 0 | 0 | 0 | 0 |
| 1.95 | 0 | 0 | 0.82 | 0 | 3.00 | 0 | 0 | 0 | 0 | 0 | 0 | 0 | 0 | 0 | 0 |
| 2.05 | 0 | 0 | 6.26 | 0 | 17.84 | 0 | 0 | 0 | 0 | 0 | 0 | 0 | 0 | 0 | 0 |
| 2.15 | 0 | 0.01 | 14.91 | 0 | 28.80 | 0 | 0 | 0 | 0 | 0 | 0 | 0 | 0 | 0 | 0 |
| 2.25 | 0 | 0.07 | 17.38 | 0 | 25.40 | 0 | 0 | 0 | 0 | 0 | 0 | 0 | 0 | 0 | 0 |
| 2.35 | 0.19 | 0.27 | 13.29 | 0 | 14.86 | 0 | 0 | 0 | 0 | 0 | 0.02 | 0 | 0 | 0.01 | 0 |
| 2.45 | 0.96 | 0.60 | 9.80 | 0 | 7.35 | 0 | 0 | 0 | 0 | 0 | 0.15 | 0 | 0 | 0.06 | 0 |
| 2.55 | 3.09 | 0.85 | 2.45 | 0 | 3.93 | 0 | 0 | 0.01 | 0 | 0 | 0.87 | 0 | 0 | 0.59 | 0 |
| 2.65 | 5.50 | 0.92 | 2.13 | 0.01 | 1.72 | 0 | 0 | 0.10 | 0 | 0 | 3.61 | 0 | 0 | 1.59 | 0 |
| 2.75 | 7.78 | 0.82 | 0.42 | 0.03 | 1.15 | 0 | 0 | 0.43 | 0 | 0 | 6.00 | 0 | 0 | 2.92 | 0 |
| 2.85 | 9.52 | 0.83 | 0.78 | 0.10 | 0.73 | 0 | 0 | 1.19 | 0.01 | 0 | 6.40 | 0 | 0 | 3.50 | 0 |
| 2.95 | 9.76 | 0.85 | 0.25 | 0.25 | 0.49 | 0.01 | 0 | 2.24 | 0.01 | 0 | 6.27 | 0 | 0 | 3.48 | 0.02 |
| 3.05 | 7.20 | 0.61 | 0.11 | 0.67 | 0.42 | 0.02 | 0 | 3.01 | 0.01 | 0 | 3.93 | 0 | 0.02 | 3.18 | 0.09 |
| 3.15 | 4.71 | 0.50 | 0.11 | 1.11 | 0.26 | 0.06 | 0.03 | 3.51 | 0.04 | 0 | 2.80 | 0.12 | 0.06 | 2.62 | 0.28 |
| 3.25 | 3.32 | 0.40 | 0 | 1.47 | 0.25 | 0.07 | 0 | 3.40 | 0.08 | 0.79 | 1.89 | 0.40 | 0.18 | 2.09 | 0.61 |
| 3.35 | 1.94 | 0.43 | 0.09 | 1.97 | 0.21 | 0.10 | 0.02 | 3.04 | 0.12 | 0.77 | 1.35 | 1.00 | 0.35 | 1.77 | 1.29 |
| 3.45 | 1.83 | 0.38 | 0 | 2.35 | 0.25 | 0.20 | 0 | 2.55 | 0.27 | 0 | 1.21 | 1.26 | 0.56 | 1.52 | 1.98 |
| 3.55 | 1.05 | 0.35 | 0.25 | 2.47 | 0.21 | 0.29 | 0.15 | 2.17 | 0.36 | 1.37 | 0.76 | 2.02 | 0.76 | 1.29 | 2.31 |
| 3.65 | 0.96 | 0.30 | 0.40 | 2.43 | 0.26 | 0.38 | 0.42 | 1.76 | 0.52 | 1.89 | 0.54 | 2.08 | 1.04 | 1.06 | 2.96 |
| 3.75 | 0.61 | 0.22 | 0.30 | 2.32 | 0.20 | 0.51 | 0.68 | 1.51 | 0.67 | 1.80 | 0.42 | 2.47 | 1.30 | 0.94 | 3.23 |
| 3.85 | 0.54 | 0.35 | 0.64 | 2.07 | 0.36 | 0.69 | 0.56 | 1.25 | 0.80 | 0.57 | 0.39 | 3.05 | 1.40 | 0.79 | 3.32 |
| 3.95 | 0.24 | 0.31 | 0.41 | 1.77 | 0.28 | 0.80 | 1.05 | 1.13 | 0.96 | 1.07 | 0.26 | 2.75 | 1.52 | 0.73 | 2.71 |
| 4.05 | 0.49 | 0.29 | 0.78 | 1.52 | 0.48 | 0.96 | 1.18 | 0.90 | 1.10 | 2.60 | 0.28 | 2.49 | 1.58 | 0.69 | 2.19 |
| 4.15 | 0.40 | 0.28 | 0.87 | 1.41 | 0.50 | 1.14 | 1.42 | 0.79 | 1.20 | 0 | 0.29 | 1.93 | 1.62 | 0.64 | 1.70 |
| 4.25 | 0.35 | 0.35 | 0.99 | 1.20 | 0.51 | 1.22 | 1.53 | 0.73 | 1.25 | 0 | 0.34 | 1.91 | 1.54 | 0.58 | 1.54 |
| 4.35 | 0.37 | 0.39 | 0.78 | 1.00 | 0.60 | 1.28 | 1.92 | 0.68 | 1.35 | 0.91 | 0.27 | 1.45 | 1.53 | 0.60 | 1.10 |
| 4.45 | 0.32 | 0.42 | 0.70 | 0.91 | 0.64 | 1.46 | 1.61 | 0.64 | 1.46 | 0 | 0.27 | 1.17 | 1.49 | 0.58 | 0.99 |
| 4.55 | 0.44 | 0.45 | 1.28 | 0.80 | 0.95 | 1.45 | 1.69 | 0.60 | 1.41 | 0.82 | 0.33 | 1.08 | 1.43 | 0.58 | 0.87 |
| 4.65 | 0.27 | 0.47 | 1.48 | 0.74 | 0.97 | 1.48 | 1.82 | 0.56 | 1.41 | 0.40 | 0.34 | 1.02 | 1.31 | 0.55 | 0.91 |
| 4.75 | 0.35 | 0.60 | 1.50 | 0.84 | 1.08 | 1.56 | 1.91 | 0.59 | 1.42 | 0 | 0.37 | 1.02 | 1.23 | 0.61 | 0.83 |
| 4.85 | 0.40 | 0.70 | 1.49 | 0.77 | 1.13 | 1.48 | 1.69 | 0.54 | 1.40 | 0 | 0.41 | 0.83 | 1.23 | 0.61 | 0.82 |
| 4.95 | 0.22 | 0.73 | 1.78 | 0.81 | 1.08 | 1.50 | 1.60 | 0.58 | 1.36 | 0 | 0.49 | 0.88 | 1.17 | 0.64 | 0.76 |
| 5.05 | 0.40 | 0.73 | 1.66 | 0.80 | 1.07 | 1.47 | 1.62 | 0.57 | 1.30 | 0 | 0.52 | 0.97 | 1.08 | 0.68 | 0.74 |
| 5.15 | 0.38 | 0.93 | 1.72 | 0.89 | 0.88 | 1.45 | 1.49 | 0.55 | 1.31 | 0.32 | 0.50 | 0.77 | 1.07 | 0.74 | 0.85 |
| 5.25 | 0.33 | 0.95 | 1.31 | 0.89 | 0.83 | 1.46 | 1.61 | 0.59 | 1.24 | 0.31 | 0.64 | 0.64 | 1.02 | 0.77 | 0.83 |
| 5.35 | 0.33 | 1.11 | 0.70 | 0.97 | 0.81 | 1.34 | 1.25 | 0.60 | 1.20 | 0 | 0.76 | 0.86 | 1.01 | 0.85 | 0.72 |
| 5.45 | 0.38 | 1.25 | 0.82 | 0.97 | 0.76 | 1.32 | 1.26 | 0.63 | 1.16 | 0 | 0.75 | 0.94 | 0.98 | 0.88 | 0.75 |
| 5.55 | 0.41 | 1.23 | 0.97 | 0.93 | 0.72 | 1.29 | 1.34 | 0.68 | 1.15 | 0.27 | 0.84 | 0.82 | 0.98 | 0.89 | 0.76 |
| 5.65 | 0.37 | 1.22 | 0.93 | 0.97 | 0.81 | 1.29 | 1.37 | 0.70 | 1.16 | 0.53 | 0.82 | 0.85 | 0.99 | 0.93 | 0.75 |
| 5.75 | 0.40 | 1.33 | 0.87 | 1.01 | 0.74 | 1.19 | 1.30 | 0.77 | 1.10 | 0.25 | 0.91 | 0.69 | 1.02 | 0.97 | 0.71 |
| 5.85 | 0.53 | 1.39 | 0.90 | 0.95 | 0.86 | 1.18 | 1.09 | 0.78 | 1.07 | 0.25 | 1.01 | 0.65 | 1.04 | 0.99 | 0.70 |
| 5.95 | 0.37 | 1.44 | 0.99 | 0.87 | 0.83 | 1.15 | 1.20 | 0.85 | 1.08 | 0.24 | 0.97 | 0.77 | 1.04 | 1.02 | 0.80 |

At 1220 K:

| r (Å) | O–O | O–K | O–Ca | O–Br | O–Pb | K–K | K–Ca | K–Br | K–Pb | Ca–Ca | Ca–Br | Ca–Pb | Br–Br | Br–Pb | Pb–Pb |
| --- | --- | --- | --- | --- | --- | --- | --- | --- | --- | --- | --- | --- | --- | --- | --- |
| 1.85 | 0 | 0 | 0 | 0 | 0.15 | 0 | 0 | 0 | 0 | 0 | 0 | 0 | 0 | 0 | 0 |
| 1.95 | 0 | 0 | 1.16 | 0 | 3.47 | 0 | 0 | 0 | 0 | 0 | 0 | 0 | 0 | 0 | 0 |
| 2.05 | 0 | 0 | 3.20 | 0 | 20.33 | 0 | 0 | 0 | 0 | 0 | 0 | 0 | 0 | 0 | 0 |
| 2.15 | 0.24 | 0.03 | 9.08 | 0 | 30.31 | 0 | 0 | 0 | 0 | 0 | 0 | 0 | 0 | 0 | 0 |
| 2.25 | 0 | 0.08 | 7.37 | 0 | 26.25 | 0 | 0 | 0 | 0 | 0 | 0 | 0 | 0 | 0 | 0 |
| 2.35 | 0.71 | 0.24 | 3.69 | 0 | 17.32 | 0 | 0 | 0 | 0 | 0 | 0.03 | 0 | 0 | 0 | 0 |
| 2.45 | 0.94 | 0.46 | 3.04 | 0 | 8.56 | 0 | 0 | 0 | 0 | 0 | 0.26 | 0 | 0 | 0.10 | 0 |
| 2.55 | 3.54 | 0.73 | 1.06 | 0.01 | 4.11 | 0 | 0 | 0.03 | 0 | 0 | 1.80 | 0 | 0 | 0.71 | 0 |
| 2.65 | 5.23 | 0.79 | 0.32 | 0 | 2.37 | 0 | 0 | 0.12 | 0 | 0 | 4.41 | 0 | 0 | 1.95 | 0 |
| 2.75 | 10.04 | 0.89 | 0 | 0.06 | 1.47 | 0 | 0 | 0.56 | 0 | 0 | 6.79 | 0 | 0 | 3.01 | 0 |
| 2.85 | 10.97 | 0.81 | 0.14 | 0.14 | 1.11 | 0.02 | 0 | 1.36 | 0 | 0 | 6.93 | 0 | 0 | 3.61 | 0 |
| 2.95 | 10.50 | 0.45 | 0 | 0.24 | 0.71 | 0.01 | 0 | 2.37 | 0.01 | 0 | 5.94 | 0 | 0.01 | 3.38 | 0 |
| 3.05 | 8.53 | 0.59 | 0.12 | 0.75 | 0.53 | 0.05 | 0 | 3.07 | 0.01 | 0 | 4.46 | 0.04 | 0.03 | 2.92 | 0.11 |
| 3.15 | 5.72 | 0.53 | 0 | 0.97 | 0.40 | 0.06 | 0 | 3.26 | 0.06 | 0 | 3.23 | 0.08 | 0.09 | 2.50 | 0.40 |
| 3.25 | 4.56 | 0.38 | 0 | 1.40 | 0.37 | 0.10 | 0.05 | 3.28 | 0.11 | 0 | 2.15 | 0.08 | 0.18 | 2.03 | 0.90 |
| 3.35 | 2.93 | 0.26 | 0.10 | 1.96 | 0.28 | 0.12 | 0.05 | 2.93 | 0.14 | 0 | 1.28 | 0.22 | 0.36 | 1.74 | 1.41 |
| 3.45 | 2.67 | 0.35 | 0 | 2.11 | 0.29 | 0.24 | 0.17 | 2.56 | 0.25 | 0 | 1.08 | 0.31 | 0.56 | 1.42 | 2.28 |
| 3.55 | 1.93 | 0.37 | 0 | 2.14 | 0.24 | 0.26 | 0.11 | 2.11 | 0.35 | 0 | 0.71 | 0.52 | 0.77 | 1.24 | 2.86 |
| 3.65 | 1.24 | 0.30 | 0 | 2.25 | 0.30 | 0.45 | 0.36 | 1.72 | 0.48 | 0 | 0.67 | 1.23 | 0.96 | 1.04 | 3.19 |
| 3.75 | 1.21 | 0.24 | 0 | 2.27 | 0.40 | 0.55 | 0.63 | 1.52 | 0.67 | 0.65 | 0.40 | 1.44 | 1.18 | 0.95 | 3.22 |
| 3.85 | 1.19 | 0.24 | 0.15 | 2.10 | 0.46 | 0.68 | 0.75 | 1.24 | 0.75 | 0.60 | 0.31 | 1.09 | 1.36 | 0.81 | 3.42 |
| 3.95 | 0.80 | 0.29 | 0.07 | 1.82 | 0.53 | 0.87 | 1.13 | 1.07 | 0.91 | 2.88 | 0.39 | 1.56 | 1.46 | 0.70 | 3.01 |
| 4.05 | 0.76 | 0.26 | 0.21 | 1.61 | 0.56 | 0.99 | 1.45 | 0.94 | 1.04 | 2.21 | 0.28 | 1.00 | 1.52 | 0.67 | 2.60 |
| 4.15 | 0.76 | 0.29 | 0.53 | 1.36 | 0.69 | 1.07 | 1.51 | 0.87 | 1.11 | 1.05 | 0.31 | 0.79 | 1.54 | 0.68 | 2.11 |
| 4.25 | 0.60 | 0.36 | 0.38 | 1.17 | 0.73 | 1.13 | 1.51 | 0.78 | 1.23 | 1.49 | 0.27 | 1.21 | 1.54 | 0.62 | 1.68 |
| 4.35 | 0.63 | 0.35 | 0.30 | 1.03 | 0.85 | 1.23 | 1.82 | 0.72 | 1.26 | 1.44 | 0.34 | 1.11 | 1.50 | 0.60 | 1.34 |
| 4.45 | 0.43 | 0.39 | 0.74 | 1.03 | 0.97 | 1.32 | 1.84 | 0.65 | 1.24 | 2.29 | 0.29 | 0.79 | 1.44 | 0.59 | 1.18 |
| 4.55 | 0.35 | 0.42 | 1.42 | 0.89 | 1.22 | 1.29 | 2.05 | 0.60 | 1.28 | 0.89 | 0.32 | 0.91 | 1.35 | 0.58 | 0.93 |
| 4.65 | 0.47 | 0.42 | 0.78 | 0.85 | 1.26 | 1.56 | 2.09 | 0.64 | 1.30 | 2.10 | 0.36 | 0.88 | 1.35 | 0.63 | 0.93 |
| 4.75 | 0.53 | 0.55 | 0.65 | 0.81 | 1.35 | 1.43 | 1.97 | 0.60 | 1.22 | 0 | 0.40 | 0.93 | 1.24 | 0.58 | 0.99 |
| 4.85 | 0.48 | 0.64 | 0.77 | 0.82 | 1.46 | 1.50 | 1.98 | 0.61 | 1.30 | 1.55 | 0.46 | 1.03 | 1.24 | 0.68 | 0.92 |
| 4.95 | 0.56 | 0.62 | 0.92 | 0.74 | 1.50 | 1.44 | 1.78 | 0.60 | 1.21 | 1.49 | 0.41 | 0.86 | 1.16 | 0.65 | 0.86 |
| 5.05 | 0.44 | 0.71 | 0.71 | 0.76 | 1.22 | 1.52 | 1.77 | 0.60 | 1.18 | 1.08 | 0.47 | 0.86 | 1.10 | 0.71 | 0.89 |
| 5.15 | 0.47 | 0.84 | 1.11 | 0.90 | 1.14 | 1.44 | 1.54 | 0.62 | 1.25 | 0.35 | 0.52 | 0.76 | 1.09 | 0.72 | 0.81 |
| 5.25 | 0.49 | 0.79 | 0.62 | 0.84 | 1.22 | 1.44 | 1.92 | 0.61 | 1.15 | 0.65 | 0.62 | 0.72 | 1.08 | 0.79 | 0.83 |
| 5.35 | 0.75 | 0.95 | 0.60 | 1.01 | 1.10 | 1.31 | 1.63 | 0.66 | 1.17 | 0.31 | 0.63 | 1.08 | 1.01 | 0.81 | 0.88 |
| 5.45 | 0.71 | 1.14 | 0.57 | 0.95 | 0.87 | 1.37 | 1.56 | 0.65 | 1.15 | 0.30 | 0.76 | 0.74 | 1.02 | 0.87 | 0.88 |
| 5.55 | 0.79 | 1.08 | 1.07 | 0.94 | 0.92 | 1.31 | 1.24 | 0.69 | 1.16 | 0.88 | 0.83 | 0.67 | 1.02 | 0.91 | 0.88 |
| 5.65 | 0.73 | 1.16 | 0.92 | 0.96 | 0.98 | 1.28 | 1.52 | 0.74 | 1.13 | 0 | 0.79 | 0.75 | 1.04 | 0.94 | 0.75 |
| 5.75 | 0.81 | 1.24 | 0.65 | 0.93 | 0.92 | 1.24 | 1.40 | 0.77 | 1.10 | 0.27 | 0.91 | 0.70 | 1.02 | 0.99 | 0.80 |
| 5.85 | 0.66 | 1.26 | 0.66 | 0.91 | 0.96 | 1.20 | 1.27 | 0.79 | 1.14 | 0.27 | 0.88 | 0.90 | 1.04 | 0.96 | 0.84 |
| 5.95 | 0.74 | 1.31 | 0.67 | 0.86 | 0.88 | 1.19 | 1.32 | 0.87 | 1.07 | 0 | 0.90 | 0.73 | 1.06 | 1.02 | 0.86 |

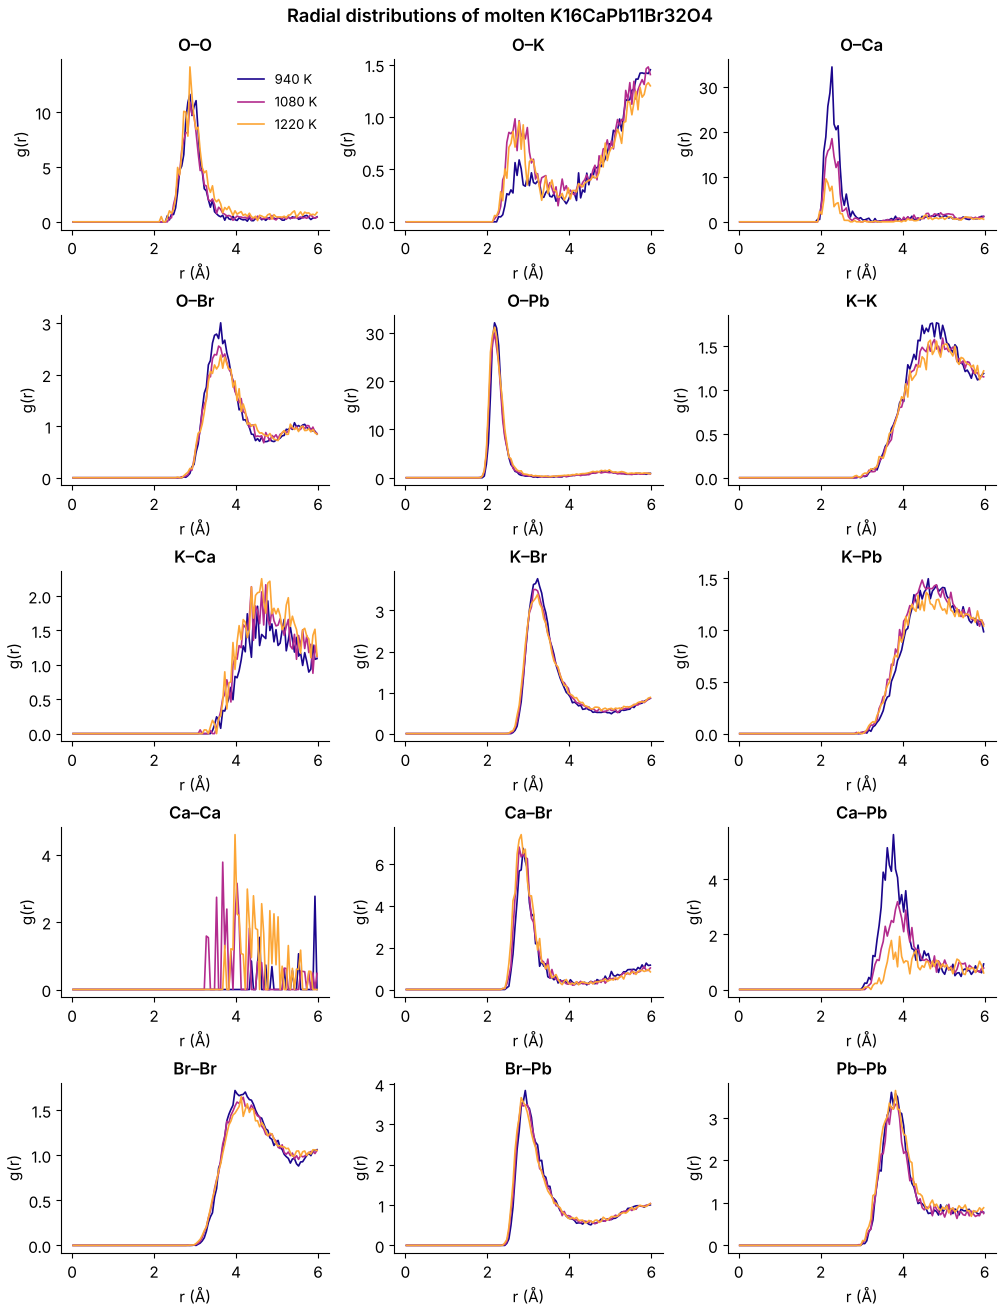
The radial distribution of each pair of elements in molten K16CaPb11Br32O4, at 940, 1080 and 1220 K.

The number of neighbours is the integral of 4πr²ρ g(r) out to the minimum after the first peak, on the finer steps. A peak under 0.8 doesn't count, and a pair is left out unless g(r), smoothed, then falls to under 1 and under 0.6 of the peak within the range gathered.

| T (K) | Pair | Peak (Å) | Height | Minimum (Å) | Of the second round the first | Of the first round the second |
| --- | --- | --- | --- | --- | --- | --- |
| 940 | O–O | 2.88 | 11.6 | 4.40 | 1.07 | 1.07 |
| 1080 | O–O | 2.88 | 10.9 | 4.70 | 1.08 | 1.08 |
| 1220 | O–O | 2.88 | 14.1 | 4.55 | 1.27 | 1.27 |
| 1080 | O–K | 2.68 | 1.0 | 3.75 | 0.54 | 0.13 |
| 1220 | O–K | 2.78 | 1.0 | 3.85 | 0.48 | 0.12 |
| 940 | O–Ca | 2.27 | 34.4 | 3.50 | 0.32 | 1.26 |
| 1080 | O–Ca | 2.27 | 18.5 | 3.30 | 0.17 | 0.68 |
| 1220 | O–Ca | 2.12 | 9.5 | 3.50 | 0.07 | 0.26 |
| 940 | O–Br | 3.62 | 3.0 | 4.80 | 6.43 | 0.80 |
| 1080 | O–Br | 3.58 | 2.6 | 4.70 | 5.74 | 0.72 |
| 1220 | O–Br | 3.62 | 2.4 | 5.00 | 6.13 | 0.77 |
| 940 | O–Pb | 2.18 | 32.1 | 3.25 | 2.91 | 1.06 |
| 1080 | O–Pb | 2.18 | 29.9 | 3.40 | 2.81 | 1.02 |
| 1220 | O–Pb | 2.18 | 31.1 | 3.55 | 2.96 | 1.08 |
| 940 | K–Br | 3.23 | 3.8 | 5.05 | 6.91 | 3.46 |
| 1080 | K–Br | 3.18 | 3.5 | 4.90 | 6.36 | 3.18 |
| 1220 | K–Br | 3.23 | 3.4 | 4.85 | 5.93 | 2.96 |
| 1080 | Ca–Ca | 3.68 | 3.8 | 3.90 | 0.04 | 0.04 |
| 940 | Ca–Br | 2.88 | 6.7 | 4.25 | 4.91 | 0.15 |
| 1080 | Ca–Br | 2.78 | 6.8 | 4.10 | 5.05 | 0.16 |
| 1220 | Ca–Br | 2.83 | 7.4 | 4.15 | 5.20 | 0.16 |
| 940 | Ca–Pb | 3.78 | 5.6 | 5.40 | 3.86 | 0.35 |
| 1080 | Ca–Pb | 3.88 | 3.2 | 5.85 | 3.51 | 0.32 |
| 1220 | Ca–Pb | 3.73 | 1.8 | 5.55 | 1.98 | 0.18 |
| 940 | Br–Br | 3.98 | 1.7 | 5.55 | 8.57 | 8.57 |
| 940 | Br–Pb | 2.93 | 3.8 | 4.55 | 1.84 | 5.35 |
| 1080 | Br–Pb | 2.83 | 3.5 | 4.65 | 1.82 | 5.30 |
| 1220 | Br–Pb | 2.83 | 3.7 | 4.45 | 1.59 | 4.62 |
| 1080 | Pb–Pb | 3.83 | 3.3 | 5.80 | 3.42 | 3.42 |
| 1220 | Pb–Pb | 3.83 | 3.6 | 5.70 | 3.45 | 3.45 |

## Diffusion

The mean squared displacement of O, in Å²:

| Time (ps) | 940 K | 1080 K | 1220 K |
| --- | --- | --- | --- |
| 0.1 | 0.21 | 0.28 | 0.33 |
| 0.2 | 0.31 | 0.42 | 0.48 |
| 0.3 | 0.44 | 0.63 | 0.72 |
| 0.4 | 0.58 | 0.82 | 0.95 |
| 0.7 | 0.96 | 1.39 | 1.65 |
| 1.2 | 1.47 | 2.21 | 2.76 |
| 1.9 | 2.06 | 3.16 | 4.15 |
| 3.1 | 3.04 | 4.66 | 6.38 |
| 5.0 | 4.55 | 6.71 | 9.36 |
| 7.5 | 6.50 | 9.88 | 12.93 |
| 10.0 | 8.57 | 12.77 | 16.56 |
| 12.5 | 10.57 | 15.34 | 19.75 |
| 15.0 | 13.10 | 18.27 | 23.05 |
| 17.5 | 15.15 | 21.18 | 25.44 |
| 20.0 | 16.83 | 22.95 | 28.04 |

The mean squared displacement of K, in Å²:

| Time (ps) | 940 K | 1080 K | 1220 K |
| --- | --- | --- | --- |
| 0.1 | 0.44 | 0.52 | 0.59 |
| 0.2 | 0.98 | 1.21 | 1.44 |
| 0.3 | 1.36 | 1.72 | 2.12 |
| 0.4 | 1.69 | 2.18 | 2.75 |
| 0.7 | 2.42 | 3.31 | 4.42 |
| 1.2 | 3.44 | 5.00 | 7.03 |
| 1.9 | 4.73 | 7.30 | 10.51 |
| 3.1 | 6.74 | 11.10 | 16.49 |
| 5.0 | 9.58 | 16.84 | 26.20 |
| 7.5 | 13.25 | 24.66 | 38.35 |
| 10.0 | 16.96 | 32.56 | 50.21 |
| 12.5 | 21.09 | 40.77 | 62.79 |
| 15.0 | 24.84 | 48.90 | 72.91 |
| 17.5 | 28.45 | 55.98 | 83.60 |
| 20.0 | 32.07 | 65.13 | 94.13 |

The mean squared displacement of Ca, in Å²:

| Time (ps) | 940 K | 1080 K | 1220 K |
| --- | --- | --- | --- |
| 0.1 | 0.23 | 0.28 | 0.34 |
| 0.2 | 0.35 | 0.45 | 0.59 |
| 0.3 | 0.51 | 0.67 | 0.88 |
| 0.4 | 0.63 | 0.84 | 1.15 |
| 0.7 | 1.00 | 1.39 | 1.96 |
| 1.2 | 1.46 | 2.16 | 3.25 |
| 1.9 | 2.00 | 3.12 | 5.03 |
| 3.1 | 2.93 | 4.73 | 7.95 |
| 5.0 | 4.24 | 7.46 | 12.59 |
| 7.5 | 5.77 | 11.50 | 17.89 |
| 10.0 | 7.25 | 14.63 | 23.68 |
| 12.5 | 8.87 | 19.03 | 28.22 |
| 15.0 | 10.54 | 24.11 | 32.51 |
| 17.5 | 12.33 | 28.20 | 36.37 |
| 20.0 | 13.97 | 33.26 | 40.14 |

The mean squared displacement of Br, in Å²:

| Time (ps) | 940 K | 1080 K | 1220 K |
| --- | --- | --- | --- |
| 0.1 | 0.24 | 0.28 | 0.32 |
| 0.2 | 0.65 | 0.78 | 0.91 |
| 0.3 | 1.00 | 1.25 | 1.49 |
| 0.4 | 1.29 | 1.66 | 2.02 |
| 0.7 | 2.00 | 2.71 | 3.46 |
| 1.2 | 3.00 | 4.31 | 5.73 |
| 1.9 | 4.22 | 6.40 | 8.71 |
| 3.1 | 6.14 | 9.86 | 13.59 |
| 5.0 | 9.16 | 15.38 | 21.23 |
| 7.5 | 13.12 | 22.69 | 31.10 |
| 10.0 | 17.54 | 29.83 | 41.22 |
| 12.5 | 21.96 | 37.16 | 50.76 |
| 15.0 | 26.40 | 44.71 | 60.96 |
| 17.5 | 31.07 | 51.81 | 70.77 |
| 20.0 | 35.77 | 58.79 | 82.22 |

The mean squared displacement of Pb, in Å²:

| Time (ps) | 940 K | 1080 K | 1220 K |
| --- | --- | --- | --- |
| 0.1 | 0.09 | 0.11 | 0.12 |
| 0.2 | 0.27 | 0.33 | 0.37 |
| 0.3 | 0.46 | 0.57 | 0.65 |
| 0.4 | 0.64 | 0.82 | 0.93 |
| 0.7 | 1.12 | 1.50 | 1.79 |
| 1.2 | 1.76 | 2.48 | 3.13 |
| 1.9 | 2.50 | 3.69 | 4.84 |
| 3.1 | 3.66 | 5.74 | 7.55 |
| 5.0 | 5.47 | 8.91 | 11.67 |
| 7.5 | 7.78 | 13.30 | 16.49 |
| 10.0 | 10.35 | 17.70 | 21.61 |
| 12.5 | 12.95 | 21.78 | 26.41 |
| 15.0 | 15.81 | 25.89 | 31.89 |
| 17.5 | 18.40 | 30.00 | 36.72 |
| 20.0 | 20.84 | 34.34 | 42.09 |

D is a sixth of the slope between a tenth and four tenths of the run, with an error from resampling the atoms. The table has it in 10⁻⁵ cm²/s, which is a tenth of an Å²/ps.

| Element | 940 K | 1080 K | 1220 K |
| --- | --- | --- | --- |
| O | 1.40 ± 0.22 | 1.83 ± 0.24 | 2.09 ± 0.36 |
| K | 2.52 ± 0.16 | 5.33 ± 0.49 | 7.55 ± 0.48 |
| Ca | 1.09 ± 0.32 | 2.86 ± 1.17 | 3.06 ± 0.60 |
| Br | 2.97 ± 0.19 | 4.84 ± 0.28 | 6.72 ± 0.43 |
| Pb | 1.73 ± 0.15 | 2.81 ± 0.33 | 3.38 ± 0.37 |

## Ionic conductivity

If the ions moved independently with their nominal charges, σ would be Σ N q² D / (V kT), which is 16.02 S/cm when q is in e, D in Å²/ps, V in Å³ and kT in eV. At 940 K that is 16.02 × (16 × 2² × 0.1397 + 64 × 1² × 0.2518 + 4 × 2² × 0.1086 + 128 × 1² × 0.2966 + 44 × 2² × 0.1734)/(10162 × 0.0810) = 1.85 S/cm. Ions that are bound in a complex move together and carry less. So the second value uses the growth of the squared total dipole, Σ q r, between 1 and 3 ps, in the place of 6 t Σ N q² D. Its error is from five blocks.

| T (K) | Independent (S/cm) | Dipole's growth over 6 t V (e²/Å ps) | Together (S/cm) |
| --- | --- | --- | --- |
| 940 | 1.85 ± 0.08 | 5.98e-3 ± 1.39e-3 | 1.18 ± 0.27 |
| 1080 | 2.61 ± 0.13 | 8.40e-3 ± 1.61e-3 | 1.45 ± 0.28 |
| 1220 | 2.84 ± 0.13 | 8.00e-3 ± 9.46e-4 | 1.22 ± 0.14 |

## Viscosity

The viscosity is V/kT times the integral of a shear stress's correlation with itself. Five independent shear stresses were followed, each in two halves of the run, and the error is the standard error of those ten. The table has the integral in mPa s against its upper limit.

| Limit (ps) | 940 K | 1080 K | 1220 K |
| --- | --- | --- | --- |
| 0.2 | 0.83 ± 0.04 | 0.64 ± 0.04 | 0.66 ± 0.07 |
| 0.4 | 1.02 ± 0.06 | 0.83 ± 0.08 | 0.81 ± 0.10 |
| 0.6 | 1.27 ± 0.09 | 0.95 ± 0.11 | 0.98 ± 0.11 |
| 0.8 | 1.43 ± 0.13 | 1.00 ± 0.14 | 1.09 ± 0.13 |
| 1.0 | 1.58 ± 0.17 | 1.06 ± 0.17 | 1.16 ± 0.16 |
| 1.2 | 1.73 ± 0.19 | 1.14 ± 0.19 | 1.17 ± 0.17 |
| 1.4 | 1.87 ± 0.22 | 1.18 ± 0.19 | 1.19 ± 0.20 |
| 1.6 | 1.91 ± 0.25 | 1.20 ± 0.19 | 1.28 ± 0.22 |
| 1.8 | 1.96 ± 0.30 | 1.25 ± 0.19 | 1.32 ± 0.23 |
| 2.0 | 1.99 ± 0.34 | 1.28 ± 0.19 | 1.36 ± 0.25 |
| 2.2 | 2.08 ± 0.37 | 1.30 ± 0.21 | 1.42 ± 0.26 |
| 2.4 | 2.17 ± 0.39 | 1.27 ± 0.23 | 1.45 ± 0.26 |
| 2.6 | 2.26 ± 0.41 | 1.23 ± 0.24 | 1.45 ± 0.26 |
| 2.8 | 2.33 ± 0.43 | 1.21 ± 0.26 | 1.45 ± 0.27 |
| 3.0 | 2.36 ± 0.46 | 1.28 ± 0.29 | 1.42 ± 0.27 |
| 3.2 | 2.44 ± 0.48 | 1.30 ± 0.31 | 1.41 ± 0.29 |
| 3.4 | 2.49 ± 0.51 | 1.33 ± 0.33 | 1.38 ± 0.30 |
| 3.6 | 2.55 ± 0.51 | 1.29 ± 0.37 | 1.33 ± 0.29 |
| 3.8 | 2.60 ± 0.51 | 1.24 ± 0.40 | 1.33 ± 0.30 |
| 4.0 | 2.69 ± 0.52 | 1.26 ± 0.43 | 1.39 ± 0.30 |

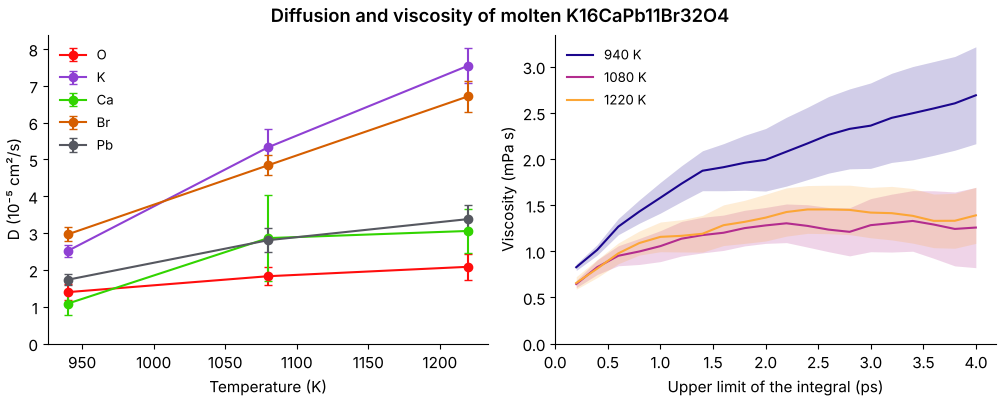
Each element's diffusion coefficient in molten K16CaPb11Br32O4 against temperature (left), and the Green–Kubo integral of its shear stress with its standard error (right). Its noise grows with the limit, so a viscosity is read from the first stretch that rises by under 15%, if there is one, and leaves out any later drift.

Noise grows with the limit, so the value taken is the mean over the first stretch, from 0.6, 1, 1.4 or 2 ps to twice that, in which the integral rises by under 15%. Half that stretch's change is added to its error in quadrature. Failing such a stretch the last is used, and gives only a lower limit if the rise is larger than the error. At 940 K it is over 2.36 ± 0.57 mPa s, from 2 to 4 ps. At 1080 K it is 1.24 ± 0.21 mPa s, from 1.4 to 2.8 ps. At 1220 K it is 1.40 ± 0.28 mPa s, from 2 to 4 ps.
